# Inelastic neutron scattering: Rb3Cu2SeBr3, polymorph S1

The nominal charges in Rb3Cu2SeBr3 are Rb +1, Cu +1, Se -2 and Br -1.

The phonons here are calculated in the learned interatomic potential that was used for the structure search.

A neutron that creates a phonon loses that phonon's energy, so the scattering at each momentum transfer Q maps the spectrum. For one mode of angular frequency ω and eigenvector e, the strength is |Σ b·exp(−Q·U·Q/2)·(Q·e)/√m|²·(n + 1)·ħ/(2ω). Σ runs over the primitive cell's N atoms, b is the natural element's coherent scattering length in pymatgen's table, U the atom's mean square displacement, m its mass and n the mode's occupation. The dynamical matrix is taken at Q with the atoms' positions in its phases, so e already holds the phase factor through which the atoms interfere. S(Q, E) is the sum of the strengths in an energy bin, averaged over the directions of Q, and divided by N and by the bin's width. Modes under 0.1 THz are left out.

## Polymorph S1

The phonons are the learned potential's, from a supercell of 1332 atoms. In each of 40 shells of Q, 0.25 1/Å thick, 100 vectors were drawn at random. The table gives S(Q, E) in thousandths of fm² per meV and atom, averaged over ranges of Q in 1/Å. Empty rows are skipped. Below the optical modes the scattering comes from few of the vectors, and is the least sure. Warming fills the low modes, but its thermal factor also weakens every one-phonon line, so the warm spectrum can lie under the cold one at high energies.

| Energy (meV) | 20 K, Q 0 to 2 | 20 K, Q 2 to 4 | 20 K, Q 4 to 6 | 20 K, Q 6 to 8 | 20 K, Q 8 to 10 | 300 K, Q 2 to 10 |
| --- | --- | --- | --- | --- | --- | --- |
| 0.0 to 1.0 | 1.4 | 46.4 | 58.3 | 255.3 | 155.1 | 551.0 |
| 1.0 to 2.0 | 2.9 | 65.2 | 135.2 | 306.9 | 264.9 | 719.8 |
| 2.0 to 3.0 | 8.4 | 91.0 | 162.6 | 367.8 | 475.4 | 724.2 |
| 3.0 to 4.0 | 12.6 | 115.3 | 268.4 | 464.1 | 845.4 | 832.2 |
| 4.0 to 5.0 | 14.8 | 145.2 | 413.7 | 633.3 | 1009.2 | 970.1 |
| 5.0 to 6.0 | 11.2 | 145.4 | 354.1 | 651.1 | 963.6 | 784.8 |
| 6.0 to 7.0 | 10.5 | 127.6 | 316.1 | 609.1 | 855.3 | 624.6 |
| 7.0 to 7.9 | 11.0 | 131.7 | 311.8 | 507.7 | 764.6 | 517.2 |
| 7.9 to 8.9 | 12.0 | 110.1 | 251.0 | 471.7 | 676.1 | 410.9 |
| 8.9 to 9.9 | 11.7 | 88.6 | 225.6 | 444.2 | 609.0 | 325.1 |
| 9.9 to 10.9 | 12.9 | 91.0 | 231.9 | 422.4 | 540.2 | 292.4 |
| 10.9 to 11.9 | 19.1 | 108.6 | 292.6 | 493.0 | 731.8 | 335.2 |
| 11.9 to 12.9 | 20.4 | 116.0 | 294.7 | 478.4 | 788.5 | 320.7 |
| 12.9 to 13.9 | 6.3 | 47.5 | 119.9 | 206.6 | 317.4 | 141.6 |
| 13.9 to 14.9 | 4.0 | 27.8 | 69.3 | 125.3 | 201.2 | 83.5 |
| 14.9 to 15.9 | 4.7 | 26.7 | 64.7 | 125.3 | 191.3 | 81.8 |
| 15.9 to 16.9 | 3.2 | 18.1 | 45.7 | 80.4 | 125.8 | 54.1 |
| 16.9 to 17.9 | 1.4 | 8.5 | 21.0 | 36.3 | 58.7 | 24.7 |
| 17.9 to 18.9 | 0.6 | 3.5 | 10.1 | 18.7 | 27.8 | 11.6 |
| 18.9 to 19.9 | 0.1 | 1.2 | 3.3 | 6.6 | 8.1 | 3.8 |
| 19.9 to 20.9 | 0.1 | 0.6 | 1.9 | 3.3 | 3.6 | 2.0 |
| 20.9 to 21.9 | 1.9 | 11.5 | 30.3 | 59.2 | 84.1 | 34.3 |
| 21.9 to 22.9 | 2.6 | 13.7 | 36.1 | 69.3 | 102.4 | 40.1 |
| 22.9 to 23.8 | 0.6 | 4.6 | 9.4 | 19.8 | 28.7 | 11.2 |
| 23.8 to 24.8 | 0.7 | 5.3 | 13.0 | 24.2 | 33.6 | 13.6 |
| 24.8 to 25.8 | 0.5 | 4.1 | 10.0 | 18.5 | 30.7 | 10.7 |
| 25.8 to 26.8 | 0.4 | 2.2 | 6.9 | 14.2 | 18.4 | 6.9 |
| 26.8 to 27.8 | 0.3 | 2.2 | 6.2 | 12.1 | 17.5 | 6.1 |
| 27.8 to 28.8 | 0.9 | 3.3 | 10.0 | 18.8 | 26.4 | 9.5 |
| 28.8 to 29.8 | 0.5 | 2.0 | 6.2 | 11.9 | 17.6 | 6.0 |
| 30.8 to 31.8 | 0.2 | 0.9 | 2.8 | 5.1 | 5.9 | 2.2 |
| 31.8 to 32.8 | 1.7 | 5.4 | 18.7 | 34.7 | 48.0 | 14.8 |
| 32.8 to 33.8 | 0.8 | 2.8 | 8.5 | 15.6 | 24.3 | 7.0 |
| 33.8 to 34.8 | 0.8 | 2.7 | 10.2 | 20.6 | 26.6 | 8.0 |
| 34.8 to 35.8 | 1.1 | 3.1 | 10.6 | 19.8 | 27.0 | 8.1 |
| 35.8 to 36.8 | 0.3 | 1.2 | 3.7 | 6.1 | 8.6 | 2.6 |
| 36.8 to 37.8 | 1.7 | 3.4 | 13.1 | 24.0 | 34.6 | 9.6 |
| 37.8 to 38.8 | 0.9 | 1.5 | 6.9 | 12.0 | 16.3 | 4.8 |

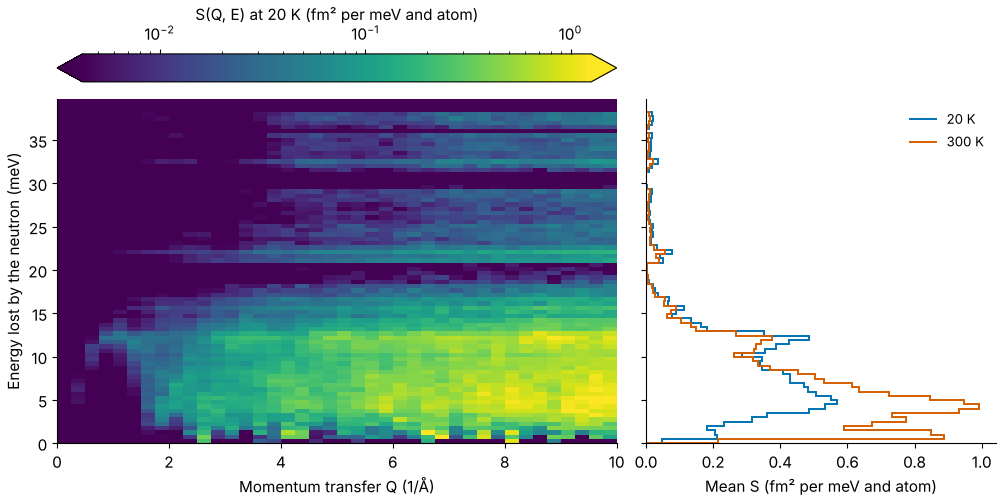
The coherent one-phonon scattering by a powder of S1 at 20 K (left, on a logarithmic scale), and its mean over Q from 2 to 10 1/Å at two temperatures (right). The speckle comes from sampling 100 vectors in each shell of Q.

These are the peaks of the mean spectrum at 20 K. A peak is a bin, 0.50 meV wide, that stands over three combined standard errors above the dip between it and any higher one. The search starts after the first bin that lies wholly above 0.1 THz, and at most the ten highest are listed.

| Energy (meV) | THz | S (fm² per meV and atom) | Standard error of S over ten batches of directions |
| --- | --- | --- | --- |
| 4.7 | 1.14 | 0.5686 | ±0.0174 |
| 12.2 | 2.94 | 0.4860 | ±0.0111 |
| 15.6 | 3.78 | 0.1140 | ±0.0025 |
| 21.1 | 5.11 | 0.0509 | ±0.0009 |
| 22.1 | 5.35 | 0.0786 | ±0.0024 |
| 24.1 | 5.83 | 0.0195 | ±0.0008 |
| 29.1 | 7.03 | 0.0169 | ±0.0008 |
| 32.5 | 7.87 | 0.0346 | ±0.0010 |
| 35.5 | 8.59 | 0.0170 | ±0.0006 |
| 37.5 | 9.07 | 0.0201 | ±0.0009 |

## Limits

As a test, six supercells were drawn from the harmonic phonons' own distribution of displacements, with zero-point motion. This is the rms force that the harmonic constants miss in them, as a share of the whole, at the first of 100, 300 and 600 K where it passes 40%. The test's supercell is smaller than the phonons', and has harmonic constants of its own. A large share need not shift an element's mean frequency much.

| T (K) | All atoms of S1 | Cu | Se | Br | Rb |
| --- | --- | --- | --- | --- | --- |
| 600 | 50% | 52% | 41% | 51% | 52% |

The bars cover the sampling alone. Incoherent scattering, absorption, scattering by several phonons and the modes' widths are left out, as is which Q and E an instrument can reach. In S1 50% of the rms force at 600 K isn't harmonic, so its values at that temperature and above are rough. No separate long-range electric term is added to the phonons, so the splitting of longitudinal from transverse optical modes is missing at Γ and rough near it.
